# Infrared spectrum and reflectivity: Ca2Hf3Se8S24, polymorph S2

The nominal charges in Ca2Hf3Se8S24 are Ca +2, Hf +4, Se +4 and S -2.

## The lines

A vibration absorbs infrared light if it moves charge. Its dipole p is the sum over the atoms of the Born charge times the mass-weighted eigenvector over the root of the mass. The modes are from r²SCAN+rVV10 and the Born charges from r²SCAN, both in our DFT code. A line's strength, averaged over directions, is 974.88 |p|² in km/mol of cells, with p in e/√amu. For the strongest, at 303 cm⁻¹ (A), that is 974.88 × 0.30469 = 297.0 km/mol, and the cell holds one formula unit.

| cm⁻¹ | µm | Symmetry | Strength (km/mol per formula unit) | Share of all (%) | Share along x, y, z (%) | Kinetic energy and motion |
| --- | --- | --- | --- | --- | --- | --- |
| 23.4 | 426.9 | A | 0.683 | 0.0 | 32 2 66 | Se 69%, S 19% |
| 28.7 | 348.4 | A | 0.142 | 0.0 | 1 37 62 | Se 56%, S 27% |
| 34.6 | 288.7 | A | 3.94 | 0.1 | 9 69 22 | Se 67%, S 21% |
| 38.9 | 257.1 | A | 0.601 | 0.0 | 39 60 1 | S 38%, Se 37%, Hf 23% |
| 42.7 | 234.0 | A | 0.895 | 0.0 | 56 44 0 | Se 41%, S 41% |
| 45.5 | 219.8 | A | 1.84 | 0.0 | 95 2 3 | Se 65%, S 24% |
| 46.6 | 214.8 | A | 1.78 | 0.0 | 4 93 2 | Se 41%, S 37%, Hf 21% |
| 49.4 | 202.4 | A | 6.40 | 0.2 | 13 46 41 | S 49%, Se 35% |
| 53.1 | 188.2 | A | 4.08 | 0.1 | 16 52 32 | Se 46%, S 46% |
| 54.6 | 183.2 | A | 2.97 | 0.1 | 28 22 50 | S 46%, Se 45% |
| 57.2 | 174.9 | A | 1.60 | 0.0 | 37 37 26 | S 71%, Se 18% |
| 58.7 | 170.4 | A | 5.87 | 0.1 | 28 71 2 | Se 50%, S 35% |
| 61.9 | 161.6 | A | 1.58 | 0.0 | 13 87 0 | S 58%, Se 27% |
| 66.0 | 151.5 | A | 6.43 | 0.2 | 92 8 0 | Se 50%, S 41% |
| 69.4 | 144.2 | A | 4.99 | 0.1 | 3 96 1 | Se 60%, S 28% |
| 70.8 | 141.3 | A | 0.299 | 0.0 | 46 31 22 | Se 44%, S 42% |
| 73.6 | 135.9 | A | 4.02 | 0.1 | 77 23 0 | Se 41%, S 31%, Hf 27% |
| 74.5 | 134.2 | A | 3.57 | 0.1 | 5 74 21 | S 46%, Se 41% |
| 77.0 | 129.8 | A | 0.0903 | 0.0 | 44 9 47 | S 66%, Se 23% |
| 78.6 | 127.2 | A | 3.15 | 0.1 | 73 27 0 | S 51%, Se 29%, Hf 17% |
| 82.1 | 121.8 | A | 5.91 | 0.1 | 3 93 4 | S 55%, Se 24%, Hf 19% |
| 83.7 | 119.5 | A | 8.06 | 0.2 | 0 56 44 | S 42%, Hf 31%, Se 26% |
| 84.4 | 118.4 | A | 7.01 | 0.2 | 2 5 93 | Se 60%, S 26% |
| 88.3 | 113.3 | A | 10.1 | 0.2 | 62 1 37 | S 46%, Se 24%, Hf 17% |
| 92.2 | 108.5 | A | 11.2 | 0.3 | 84 5 12 | S 59%, Hf 16%, Se 15% |
| 94.1 | 106.3 | A | 4.03 | 0.1 | 23 60 17 | S 63% |
| 95.8 | 104.4 | A | 12.1 | 0.3 | 77 22 1 | S 44%, Se 33%, Hf 15% |
| 101.4 | 98.6 | A | 27.4 | 0.6 | 75 25 0 | S 44%, Hf 24%, Se 18% |
| 104.3 | 95.9 | A | 12.2 | 0.3 | 5 48 47 | S 47%, Se 30% |
| 105.6 | 94.7 | A | 0.869 | 0.0 | 63 15 22 | S 57%, Hf 18% |
| 107.9 | 92.7 | A | 18.4 | 0.4 | 9 90 0 | Se 43%, S 27%, Hf 21% |
| 110.1 | 90.8 | A | 36.4 | 0.9 | 42 42 17 | S 49%, Se 21%, Ca 16% |
| 114.5 | 87.4 | A | 13.6 | 0.3 | 15 85 0 | S 66%, Se 21% |
| 116.1 | 86.1 | A | 12.8 | 0.3 | 56 43 2 | S 47%, Ca 20%, Se 17% |
| 119.0 | 84.0 | A | 7.78 | 0.2 | 6 13 82 | S 74% |
| 120.4 | 83.1 | A | 22.4 | 0.5 | 95 1 4 | S 47%, Hf 27% |
| 122.7 | 81.5 | A | 2.39 | 0.1 | 0 42 57 | Se 56%, S 33% |
| 126.0 | 79.4 | A | 47.2 | 1.1 | 99 1 0 | S 49%, Se 36% |
| 131.2 | 76.2 | A | 12.7 | 0.3 | 35 62 2 | S 61%, Ca 25% |
| 135.9 | 73.6 | A | 16.8 | 0.4 | 66 31 3 | S 54%, Se 39% |
| 137.1 | 72.9 | A | 4.44 | 0.1 | 60 32 8 | Se 45%, S 41% |
| 141.4 | 70.7 | A | 0.209 | 0.0 | 88 9 3 | S 68%, Se 25% |
| 146.6 | 68.2 | A | 8.29 | 0.2 | 18 3 78 | Se 67%, S 31% |
| 147.6 | 67.7 | A | 20.8 | 0.5 | 0 20 79 | S 53%, Se 34% |
| 150.7 | 66.4 | A | 6.85 | 0.2 | 45 32 23 | S 64% |
| 152.2 | 65.7 | A | 12.7 | 0.3 | 43 18 38 | S 43%, Se 25%, Hf 20% |
| 156.8 | 63.8 | A | 6.60 | 0.2 | 85 15 1 | S 67% |
| 158.6 | 63.0 | A | 3.50 | 0.1 | 91 0 9 | S 85% |
| 163.5 | 61.2 | A | 60.6 | 1.4 | 87 10 3 | S 66%, Ca 19% |
| 176.3 | 56.7 | A | 4.92 | 0.1 | 54 26 20 | S 81% |
| 177.3 | 56.4 | A | 4.31 | 0.1 | 21 0 79 | S 74%, Se 21% |
| 187.1 | 53.4 | A | 65.4 | 1.5 | 78 3 19 | S 94% |
| 189.1 | 52.9 | A | 83.8 | 2.0 | 15 80 5 | S 84% |
| 197.4 | 50.7 | A | 29.9 | 0.7 | 82 13 5 | S 83% |
| 200.9 | 49.8 | A | 30.5 | 0.7 | 5 15 79 | Ca 49%, S 38% |
| 202.9 | 49.3 | A | 73.7 | 1.7 | 68 30 2 | S 80% |
| 208.0 | 48.1 | A | 119 | 2.8 | 5 9 86 | S 85% |
| 210.0 | 47.6 | A | 9.08 | 0.2 | 23 12 65 | Se 89% |
| 214.6 | 46.6 | A | 230 | 5.4 | 34 4 62 | S 86% |
| 215.0 | 46.5 | A | 39.6 | 0.9 | 5 88 7 | S 79%, Se 18% |
| 222.0 | 45.0 | A | 32.3 | 0.8 | 8 75 17 | S 88% |
| 224.1 | 44.6 | A | 89.2 | 2.1 | 21 75 4 | S 63%, Se 27% |
| 224.7 | 44.5 | A | 72.2 | 1.7 | 64 32 3 | Se 67%, S 28% |
| 227.6 | 43.9 | A | 29.4 | 0.7 | 57 41 3 | S 95% |
| 231.0 | 43.3 | A | 58.5 | 1.4 | 88 0 12 | S 85% |
| 232.5 | 43.0 | A | 151 | 3.5 | 1 54 45 | S 83% |
| 235.2 | 42.5 | A | 1.30 | 0.0 | 15 69 16 | Se 93% |
| 236.4 | 42.3 | A | 115 | 2.7 | 3 1 96 | S 77%, Hf 17% |
| 242.1 | 41.3 | A | 62.1 | 1.5 | 1 92 8 | S 92% |
| 243.6 | 41.0 | A | 55.4 | 1.3 | 73 10 17 | S 88% |
| 252.2 | 39.6 | A | 38.6 | 0.9 | 84 3 12 | S 76%, Ca 20% |
| 257.0 | 38.9 | A | 39.1 | 0.9 | 18 1 81 | S 91% |
| 258.5 | 38.7 | A | 159 | 3.7 | 2 9 89 | S 85% |
| 262.8 | 38.0 | A | 118 | 2.8 | 77 18 5 | S 88% |
| 265.1 | 37.7 | A | 40.4 | 0.9 | 1 37 62 | S 84% |
| 269.1 | 37.2 | A | 29.1 | 0.7 | 38 25 37 | S 80% |
| 270.0 | 37.0 | A | 130 | 3.1 | 2 29 69 | Se 46%, S 45% |
| 271.7 | 36.8 | A | 115 | 2.7 | 4 25 70 | Se 46%, S 41% |
| 276.4 | 36.2 | A | 252 | 5.9 | 25 49 25 | S 80% |
| 278.1 | 36.0 | A | 54.5 | 1.3 | 11 23 66 | S 79% |
| 280.7 | 35.6 | A | 16.3 | 0.4 | 5 18 77 | S 84% |
| 282.9 | 35.4 | A | 37.5 | 0.9 | 56 43 2 | S 84% |
| 285.5 | 35.0 | A | 47.0 | 1.1 | 40 18 42 | S 84% |
| 285.7 | 35.0 | A | 88.6 | 2.1 | 11 48 42 | S 89% |
| 289.4 | 34.6 | A | 29.1 | 0.7 | 34 9 57 | S 89% |
| 295.5 | 33.8 | A | 98.9 | 2.3 | 93 6 1 | S 83% |
| 303.2 | 33.0 | A | 297 | 7.0 | 50 43 7 | S 90% |
| 311.8 | 32.1 | A | 106 | 2.5 | 11 74 15 | S 81%, Se 18% |
| 314.0 | 31.8 | A | 95.3 | 2.2 | 23 17 60 | S 84% |
| 330.5 | 30.3 | A | 14.3 | 0.3 | 32 52 16 | S 100%; stretches S–S |
| 340.9 | 29.3 | A | 7.45 | 0.2 | 76 2 21 | S 77%, Se 22% |
| 357.6 | 28.0 | A | 215 | 5.0 | 37 62 1 | S 95% |
| 358.7 | 27.9 | A | 9.90 | 0.2 | 41 44 15 | S 70%, Se 30% |
| 364.8 | 27.4 | A | 20.1 | 0.5 | 94 3 3 | S 78%, Se 21% |
| 373.2 | 26.8 | A | 7.63 | 0.2 | 16 48 36 | S 73%, Se 27% |
| 384.6 | 26.0 | A | 26.7 | 0.6 | 26 63 11 | S 100%; stretches S–S |
| 392.3 | 25.5 | A | 16.6 | 0.4 | 99 1 1 | S 79%, Se 20% |
| 430.6 | 23.2 | A | 3.05 | 0.1 | 40 53 7 | S 100%; stretches S–S |
| 444.2 | 22.5 | A | 71.7 | 1.7 | 5 21 74 | S 77%, Se 22% |
| 458.3 | 21.8 | A | 6.37 | 0.1 | 7 55 38 | S 100%; stretches S–S |
| 459.2 | 21.8 | A | 94.1 | 2.2 | 0 5 95 | S 99%; stretches S–S |
| 465.7 | 21.5 | A | 23.5 | 0.6 | 30 58 12 | S 99%; stretches S–S |
| 500.7 | 20.0 | A | 27.2 | 0.6 | 6 50 44 | S 100%; stretches S–S |
| 506.3 | 19.8 | A | 13.9 | 0.3 | 1 94 5 | S 100%; stretches S–S |
| 514.0 | 19.5 | A | 18.0 | 0.4 | 6 36 58 | S 100%; stretches S–S |
| 517.0 | 19.3 | A | 42.1 | 1.0 | 1 83 16 | S 100%; stretches S–S |
| 519.7 | 19.2 | A | 2.57 | 0.1 | 1 96 3 | S 100%; stretches S–S |
| 530.1 | 18.9 | A | 24.0 | 0.6 | 78 15 7 | S 100%; stretches S–S |

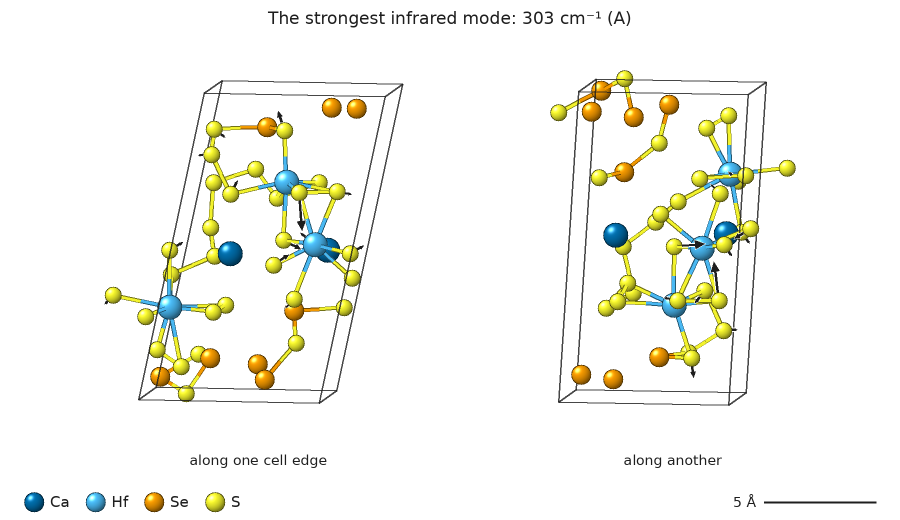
The strongest infrared mode of polymorph S2 of Ca2Hf3Se8S24, at 303 cm⁻¹ (A). Its kinetic energy and motion: S 90%. The arrows give the atoms' displacements, much enlarged and seen along two edges of the cell. Those under 15% of the largest are left out.

## The spectrum

A line's oscillator tensor is S(αβ) = 4π(e²/4πε₀) p(α) p(β)/V, with e²/4πε₀ = 14.400 eV Å and V = 929.10 Å³, times 521.47² to put it in cm⁻². With ε∞, from the permittivity's run, in the last row:

| cm⁻¹ | S xx | yy | zz | yz | xz | xy |
| --- | --- | --- | --- | --- | --- | --- |
| 23.4 | 12 | 1 | 25 | -4 | 17 | -3 |
| 28.7 | 0 | 3 | 5 | 4 | -1 | 0 |
| 34.6 | 20 | 147 | 47 | -83 | -30 | 54 |
| 38.9 | 13 | 19 | 0 | -3 | -2 | 16 |
| 42.7 | 27 | 21 | 0 | 1 | -1 | -24 |
| 45.5 | 95 | 2 | 3 | -2 | -17 | 13 |
| 46.6 | 4 | 90 | 2 | -15 | -3 | 20 |
| 49.4 | 45 | 160 | 143 | 151 | -80 | -85 |
| 53.1 | 36 | 115 | 70 | -90 | -50 | 65 |
| 54.6 | 46 | 35 | 81 | 53 | 61 | 40 |
| 57.2 | 32 | 32 | 23 | 27 | -27 | -32 |
| 58.7 | 89 | 225 | 5 | -34 | -21 | 141 |
| 61.9 | 11 | 75 | 0 | -2 | 1 | -29 |
| 66.0 | 322 | 27 | 0 | -3 | -10 | 93 |
| 69.4 | 7 | 261 | 3 | -26 | 4 | -44 |
| 70.8 | 7 | 5 | 4 | 4 | 5 | 6 |
| 73.6 | 169 | 49 | 0 | 4 | 7 | 91 |
| 74.5 | 9 | 144 | 41 | 77 | -19 | -35 |
| 77.0 | 2 | 0 | 2 | -1 | -2 | 1 |
| 78.6 | 124 | 47 | 0 | 0 | -1 | -76 |
| 82.1 | 10 | 300 | 11 | 59 | -11 | -55 |
| 83.7 | 1 | 244 | 193 | 217 | -13 | -14 |
| 84.4 | 6 | 20 | 354 | 84 | 46 | 11 |
| 88.3 | 338 | 6 | 203 | 34 | -262 | -44 |
| 92.2 | 508 | 28 | 70 | -44 | 189 | -119 |
| 94.1 | 51 | 131 | 37 | 70 | 43 | 82 |
| 95.8 | 509 | 143 | 6 | 28 | 54 | 270 |
| 101.4 | 1116 | 371 | 1 | -16 | -27 | 644 |
| 104.3 | 34 | 318 | 311 | 315 | -103 | -104 |
| 105.6 | 30 | 7 | 10 | -9 | -18 | 15 |
| 107.9 | 92 | 901 | 4 | 61 | 20 | 288 |
| 110.1 | 822 | 822 | 335 | -525 | -525 | 822 |
| 114.5 | 109 | 627 | 2 | -31 | 13 | -261 |
| 116.1 | 388 | 297 | 13 | 61 | 70 | 339 |
| 119.0 | 24 | 55 | 345 | 137 | 90 | 36 |
| 120.4 | 1159 | 9 | 48 | -21 | 237 | -102 |
| 122.7 | 0 | 55 | 74 | -64 | 4 | -4 |
| 126.0 | 2533 | 32 | 0 | 4 | -32 | -284 |
| 131.2 | 244 | 431 | 17 | 85 | 64 | 324 |
| 135.9 | 601 | 279 | 31 | -92 | 136 | -410 |
| 137.1 | 145 | 77 | 19 | 39 | 53 | 106 |
| 141.4 | 10 | 1 | 0 | 1 | 2 | 3 |
| 146.6 | 82 | 15 | 353 | 73 | -170 | -35 |
| 147.6 | 5 | 231 | 895 | 455 | -66 | -34 |
| 150.7 | 167 | 120 | 86 | -101 | 120 | -141 |
| 152.2 | 298 | 128 | 265 | -184 | -281 | 195 |
| 156.8 | 303 | 52 | 3 | -13 | -31 | 126 |
| 158.6 | 174 | 0 | 16 | 1 | 53 | 2 |
| 163.5 | 2860 | 325 | 106 | -185 | -549 | 964 |
| 176.3 | 145 | 68 | 54 | 61 | -89 | -99 |
| 177.3 | 49 | 0 | 185 | 4 | 95 | 2 |
| 187.1 | 2782 | 110 | 661 | -269 | -1356 | 553 |
| 189.1 | 677 | 3641 | 235 | -924 | -398 | 1570 |
| 197.4 | 1337 | 211 | 77 | -127 | -320 | 531 |
| 200.9 | 87 | 256 | 1315 | 580 | -339 | -150 |
| 202.9 | 2723 | 1207 | 72 | 295 | 443 | 1813 |
| 208.0 | 307 | 598 | 5579 | -1826 | -1310 | 429 |
| 210.0 | 115 | 59 | 319 | 137 | 192 | 82 |
| 214.6 | 4284 | 452 | 7741 | -1870 | -5759 | 1391 |
| 215.0 | 116 | 1891 | 145 | -524 | 130 | -469 |
| 222.0 | 146 | 1316 | 291 | 619 | -206 | -439 |
| 224.1 | 1018 | 3652 | 176 | -801 | -423 | 1928 |
| 224.7 | 2526 | 1273 | 124 | 398 | 560 | 1793 |
| 227.6 | 907 | 650 | 40 | -161 | 191 | -768 |
| 231.0 | 2787 | 2 | 389 | -25 | -1042 | 66 |
| 232.5 | 73 | 4416 | 3704 | -4044 | 518 | -566 |
| 235.2 | 11 | 48 | 11 | -23 | 11 | -23 |
| 236.4 | 192 | 87 | 5968 | 719 | 1070 | 129 |
| 242.1 | 20 | 3087 | 267 | -908 | 72 | -246 |
| 243.6 | 2193 | 307 | 507 | -395 | -1055 | 820 |
| 252.2 | 1766 | 72 | 261 | -137 | 679 | -357 |
| 257.0 | 391 | 12 | 1720 | -144 | -820 | 68 |
| 258.5 | 141 | 788 | 7731 | -2468 | 1046 | -334 |
| 262.8 | 4940 | 1121 | 333 | -611 | 1282 | -2353 |
| 265.1 | 21 | 816 | 1357 | 1052 | -169 | -131 |
| 269.1 | 594 | 398 | 591 | 485 | -593 | -486 |
| 270.0 | 173 | 2052 | 4854 | -3156 | 916 | -596 |
| 271.7 | 275 | 1584 | 4364 | -2629 | 1096 | -660 |
| 276.4 | 3479 | 6740 | 3473 | 4838 | -3476 | -4843 |
| 278.1 | 315 | 679 | 1968 | -1156 | 787 | -463 |
| 280.7 | 44 | 161 | 681 | -331 | -174 | 84 |
| 282.9 | 1131 | 872 | 34 | 172 | 196 | 993 |
| 285.5 | 1024 | 449 | 1078 | 696 | -1051 | -678 |
| 285.7 | 507 | 2303 | 2002 | 2147 | 1007 | 1080 |
| 289.4 | 535 | 148 | 899 | 365 | 694 | 281 |
| 295.5 | 5014 | 316 | 42 | -116 | -461 | 1259 |
| 303.2 | 8081 | 6984 | 1072 | -2736 | -2943 | 7513 |
| 311.8 | 615 | 4290 | 855 | 1915 | -725 | -1624 |
| 314.0 | 1204 | 877 | 3097 | 1648 | -1931 | -1028 |
| 330.5 | 248 | 404 | 123 | -223 | -174 | 317 |
| 340.9 | 309 | 9 | 86 | 28 | 164 | 53 |
| 357.6 | 4341 | 7249 | 96 | -836 | -647 | 5610 |
| 358.7 | 222 | 238 | 78 | 136 | 132 | 230 |
| 364.8 | 1023 | 35 | 32 | -33 | 180 | -189 |
| 373.2 | 66 | 200 | 148 | 172 | -99 | -115 |
| 384.6 | 371 | 918 | 159 | -382 | -243 | 584 |
| 392.3 | 891 | 5 | 5 | -5 | 65 | -69 |
| 430.6 | 66 | 88 | 12 | 32 | -28 | -76 |
| 444.2 | 196 | 832 | 2864 | 1544 | 749 | 404 |
| 458.3 | 24 | 191 | 130 | 158 | -56 | -68 |
| 459.2 | 2 | 240 | 4868 | -1081 | 92 | -20 |
| 465.7 | 385 | 737 | 154 | 337 | -244 | -533 |
| 500.7 | 86 | 734 | 655 | 693 | -238 | -252 |
| 506.3 | 7 | 706 | 40 | -168 | 17 | -70 |
| 514.0 | 58 | 357 | 564 | -449 | 181 | -144 |
| 517.0 | 15 | 1903 | 367 | 836 | -74 | -169 |
| 519.7 | 2 | 134 | 4 | 22 | 2 | 15 |
| 530.1 | 1018 | 197 | 91 | -134 | 305 | -448 |
| ε∞ | 5.676 | 5.917 | 5.822 | 0.126 | -0.591 | 0.063 |

Each line is a damped oscillator, which adds S/(ω₀² − ω² − iγω) to ε∞. A harmonic calculation gives no γ, so for drawing and tabulating the curves it is set to 3 cm⁻¹ plus 2% of ω₀, which is a setting and not a result. The peaks' heights rest on that, and their areas don't. With the complex index N = √ε, the reflectivity at normal incidence is |(N − 1)/(N + 1)|² and the absorption coefficient is 4πω Im N, with ω in cm⁻¹. Where a line is strong enough for its longitudinal frequency to lie well above it compared with the damping, the real part of the permittivity along its polarisation is negative over much of the range between the two, so light of that polarisation is strongly reflected there (a reststrahlen band), with a peak reflectivity that depends on the assumed damping. The permittivity has off-diagonal entries, which mix the polarisations, so these curves from its diagonal are approximate.

| cm⁻¹ | ε xx (real, imaginary) | ε yy (real, imaginary) | ε zz (real, imaginary) | Reflectivity along x, y, z (%) | Mean absorption (cm⁻¹) |
| --- | --- | --- | --- | --- | --- |
| 8 | 7.79, 0.01 | 7.90, 0.01 | 7.47, 0.01 | 22.3 22.6 21.6 | 0.167 |
| 16 | 7.85, 0.02 | 7.97, 0.03 | 7.53, 0.03 | 22.5 22.7 21.7 | 0.941 |
| 24 | 7.85, 0.16 | 8.12, 0.07 | 7.43, 0.30 | 22.5 23.1 21.5 | 9.66 |
| 32 | 8.04, 0.11 | 8.60, 0.46 | 7.61, 0.17 | 22.9 24.2 21.9 | 17.3 |
| 40 | 8.16, 0.26 | 7.94, 0.39 | 7.50, 0.11 | 23.2 22.7 21.6 | 22.7 |
| 48 | 7.93, 0.51 | 8.21, 1.08 | 7.92, 0.62 | 22.7 23.6 22.7 | 78.4 |
| 56 | 8.07, 0.59 | 7.81, 0.94 | 6.97, 0.52 | 23.0 22.6 20.4 | 87.0 |
| 64 | 8.39, 0.83 | 7.49, 0.59 | 7.30, 0.11 | 23.8 21.7 21.1 | 72.5 |
| 72 | 8.03, 0.68 | 7.50, 0.85 | 7.62, 0.18 | 23.0 21.8 21.9 | 92.6 |
| 80 | 8.05, 0.59 | 7.91, 0.95 | 8.05, 0.47 | 23.0 22.8 23.0 | 119 |
| 88 | 8.92, 1.42 | 7.30, 0.53 | 6.95, 0.97 | 25.2 21.2 20.5 | 191 |
| 96 | 8.00, 2.11 | 7.87, 0.92 | 7.12, 0.32 | 23.8 22.7 20.7 | 238 |
| 104 | 7.01, 1.80 | 8.19, 1.88 | 7.47, 0.79 | 21.4 24.0 21.7 | 351 |
| 112 | 7.31, 1.83 | 6.14, 2.29 | 7.03, 0.60 | 22.1 20.0 20.6 | 424 |
| 120 | 7.86, 2.94 | 5.86, 0.78 | 7.06, 0.73 | 24.5 17.5 20.7 | 409 |
| 128 | 4.84, 2.98 | 6.76, 0.56 | 7.25, 0.20 | 18.6 19.9 21.0 | 426 |
| 136 | 5.79, 1.50 | 6.56, 0.74 | 7.64, 0.26 | 18.0 19.4 22.0 | 285 |
| 144 | 6.50, 0.55 | 6.93, 0.35 | 8.23, 0.79 | 19.2 20.2 23.5 | 188 |
| 152 | 7.18, 1.01 | 6.93, 0.50 | 6.95, 0.88 | 21.1 20.3 20.5 | 286 |
| 160 | 7.78, 1.78 | 7.28, 0.34 | 7.41, 0.30 | 23.1 21.1 21.4 | 292 |
| 168 | 5.73, 1.20 | 7.39, 0.30 | 7.79, 0.25 | 17.5 21.4 22.3 | 246 |
| 176 | 7.05, 0.73 | 7.97, 0.39 | 8.28, 0.44 | 20.7 22.8 23.5 | 210 |
| 184 | 8.30, 1.73 | 8.94, 1.11 | 8.81, 0.67 | 24.1 25.1 24.7 | 460 |
| 192 | 6.60, 1.73 | 6.64, 2.00 | 8.99, 0.85 | 20.3 20.7 25.1 | 692 |
| 200 | 7.27, 2.39 | 7.78, 1.38 | 10.30, 2.09 | 22.6 22.8 28.2 | 846 |
| 208 | 6.74, 1.98 | 7.85, 1.52 | 9.62, 5.55 | 20.9 23.0 30.6 | 1315 |
| 216 | 5.84, 3.32 | 8.04, 2.56 | 5.02, 5.52 | 21.3 24.4 25.7 | 2003 |
| 224 | 6.28, 3.41 | 7.25, 4.60 | 6.52, 2.05 | 22.2 26.0 20.5 | 1756 |
| 232 | 4.53, 2.67 | 5.78, 3.74 | 7.83, 4.33 | 17.1 22.1 26.4 | 2034 |
| 240 | 5.57, 1.45 | 5.65, 2.35 | 4.58, 3.03 | 17.3 19.0 18.3 | 1473 |
| 248 | 5.66, 1.48 | 5.31, 1.16 | 6.53, 1.68 | 17.6 16.2 20.1 | 921 |
| 256 | 6.05, 1.73 | 6.68, 1.13 | 8.16, 4.42 | 19.0 20.0 27.0 | 1410 |
| 264 | 5.20, 2.86 | 7.16, 2.10 | 5.66, 3.99 | 19.0 22.0 22.5 | 1980 |
| 272 | 5.58, 1.92 | 6.78, 3.59 | 4.00, 5.67 | 18.0 23.4 25.8 | 2596 |
| 280 | 5.08, 2.14 | 4.32, 3.22 | 2.36, 3.42 | 17.2 18.4 17.6 | 2513 |
| 288 | 5.29, 1.97 | 4.24, 1.96 | 2.43, 2.15 | 17.4 14.6 11.5 | 1838 |
| 296 | 5.20, 3.14 | 5.52, 1.48 | 3.30, 0.87 | 19.7 17.2 9.3 | 1502 |
| 304 | 3.33, 3.57 | 4.75, 3.17 | 3.99, 0.96 | 18.4 18.9 11.9 | 2307 |
| 312 | 3.15, 1.44 | 3.84, 2.45 | 4.20, 1.47 | 10.2 15.1 13.4 | 1761 |
| 320 | 3.55, 0.59 | 3.71, 0.80 | 3.56, 0.64 | 9.7 10.6 9.9 | 712 |
| 328 | 4.15, 0.36 | 4.44, 0.46 | 4.06, 0.28 | 11.8 12.8 11.4 | 366 |
| 336 | 4.51, 0.31 | 4.82, 0.34 | 4.35, 0.18 | 13.0 14.1 12.4 | 269 |
| 344 | 4.81, 0.35 | 5.31, 0.39 | 4.56, 0.13 | 14.0 15.7 13.1 | 282 |
| 352 | 5.24, 0.71 | 5.86, 1.04 | 4.74, 0.11 | 15.6 17.7 13.7 | 581 |
| 360 | 4.33, 1.25 | 4.19, 1.77 | 4.85, 0.12 | 13.4 14.1 14.1 | 1126 |
| 368 | 4.19, 0.52 | 4.32, 0.50 | 4.96, 0.10 | 12.0 12.5 14.5 | 414 |
| 376 | 4.49, 0.24 | 4.68, 0.30 | 5.03, 0.10 | 12.9 13.6 14.7 | 230 |
| 384 | 4.69, 0.26 | 4.83, 0.35 | 5.11, 0.09 | 13.6 14.1 15.0 | 255 |
| 392 | 4.69, 0.31 | 4.86, 0.16 | 5.18, 0.06 | 13.6 14.2 15.2 | 200 |
| 400 | 4.70, 0.13 | 5.02, 0.09 | 5.26, 0.05 | 13.6 14.7 15.4 | 103 |
| 408 | 4.82, 0.07 | 5.14, 0.07 | 5.35, 0.05 | 14.0 15.0 15.7 | 72.1 |
| 416 | 4.91, 0.05 | 5.24, 0.06 | 5.44, 0.07 | 14.3 15.4 16.0 | 66.3 |
| 424 | 4.99, 0.05 | 5.33, 0.06 | 5.55, 0.09 | 14.6 15.6 16.3 | 77.3 |
| 432 | 5.04, 0.05 | 5.40, 0.09 | 5.69, 0.17 | 14.7 15.9 16.8 | 119 |
| 440 | 5.09, 0.06 | 5.47, 0.15 | 5.84, 0.46 | 14.9 16.1 17.3 | 261 |
| 448 | 5.11, 0.06 | 5.40, 0.17 | 5.49, 0.61 | 14.9 15.9 16.3 | 339 |
| 456 | 5.16, 0.05 | 5.46, 0.16 | 5.54, 0.84 | 15.1 16.1 16.6 | 429 |
| 464 | 5.18, 0.09 | 5.44, 0.21 | 4.83, 0.63 | 15.2 16.0 14.3 | 402 |
| 472 | 5.16, 0.05 | 5.41, 0.11 | 4.97, 0.22 | 15.1 15.9 14.5 | 169 |
| 480 | 5.20, 0.03 | 5.49, 0.07 | 5.13, 0.11 | 15.2 16.1 15.0 | 93.8 |
| 488 | 5.24, 0.02 | 5.57, 0.08 | 5.25, 0.09 | 15.4 16.4 15.4 | 86.0 |
| 496 | 5.27, 0.03 | 5.66, 0.16 | 5.34, 0.12 | 15.5 16.7 15.7 | 139 |
| 504 | 5.29, 0.04 | 5.61, 0.28 | 5.31, 0.15 | 15.5 16.6 15.6 | 210 |
| 512 | 5.32, 0.04 | 5.57, 0.34 | 5.34, 0.16 | 15.6 16.4 15.7 | 249 |
| 520 | 5.35, 0.06 | 5.33, 0.33 | 5.28, 0.12 | 15.7 15.7 15.5 | 244 |
| 528 | 5.35, 0.14 | 5.34, 0.14 | 5.31, 0.06 | 15.7 15.7 15.6 | 166 |
| 536 | 5.25, 0.09 | 5.40, 0.07 | 5.35, 0.04 | 15.4 15.9 15.7 | 96.4 |
| 544 | 5.28, 0.04 | 5.45, 0.04 | 5.39, 0.02 | 15.5 16.0 15.8 | 48.4 |
| 552 | 5.31, 0.02 | 5.49, 0.03 | 5.41, 0.02 | 15.6 16.1 15.9 | 31.8 |
| 560 | 5.34, 0.01 | 5.52, 0.02 | 5.44, 0.01 | 15.7 16.2 16.0 | 24.0 |
| 568 | 5.35, 0.01 | 5.55, 0.02 | 5.46, 0.01 | 15.7 16.3 16.0 | 19.6 |
| 576 | 5.37, 0.01 | 5.57, 0.01 | 5.48, 0.01 | 15.8 16.4 16.1 | 16.7 |
| 584 | 5.38, 0.01 | 5.59, 0.01 | 5.49, 0.01 | 15.8 16.4 16.1 | 14.6 |
| 592 | 5.39, 0.01 | 5.60, 0.01 | 5.51, 0.01 | 15.8 16.5 16.2 | 13.1 |
| 600 | 5.40, 0.01 | 5.61, 0.01 | 5.52, 0.01 | 15.9 16.5 16.2 | 11.9 |
| 608 | 5.41, 0.01 | 5.63, 0.01 | 5.53, 0.01 | 15.9 16.6 16.3 | 10.9 |
| 616 | 5.42, 0.01 | 5.64, 0.01 | 5.54, 0.01 | 15.9 16.6 16.3 | 10.1 |

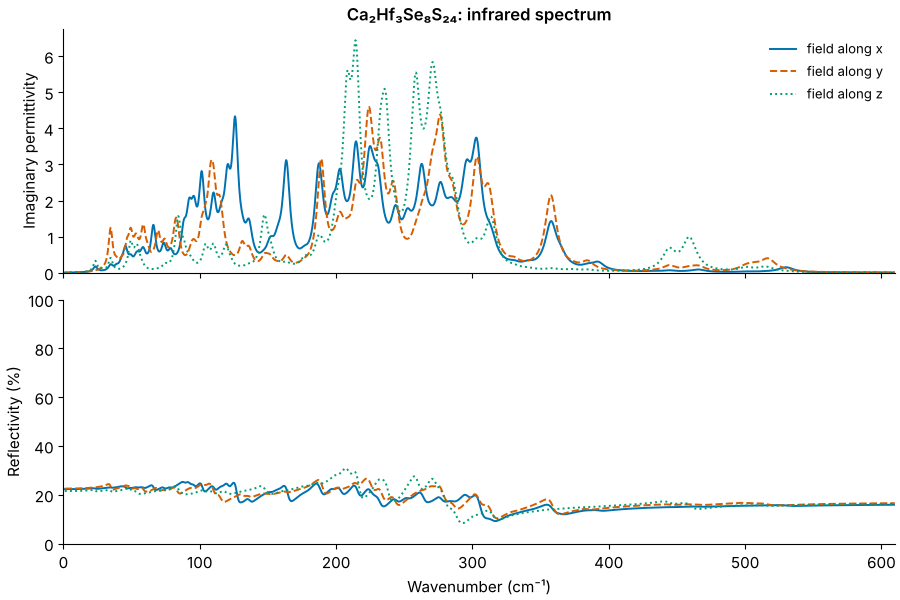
The imaginary permittivity (top) and the reflectivity at normal incidence (bottom) of polymorph S2 of Ca2Hf3Se8S24, for light polarised along each Cartesian axis. Each line has an assumed width of 3 cm⁻¹ plus 2% of its frequency.

Without damping, the widest bands of negative permittivity are 303–306 cm⁻¹ along x; 303–305 cm⁻¹ along y; 215–217 cm⁻¹ along z. The widest bands were found on a grid that stops at some weak modes' narrow breaks and steps over others; with no break under 0.5 cm⁻¹ ending one, the widest is 276–279 cm⁻¹ along y; only bands with an end that moves by over 3% are named, and only for this ordering.

## Error bars

The whole strength is 4260 ± 11 km/mol per formula unit. Worked out again, it changes by 10.6 with the Born charges raised by the program's estimate of their error.

The error bars are numerical, and rounded up. They leave out the functional's own error, which is usually the larger, and all effects of temperature.

## Limits

Widths are assumed. Overtones, combinations, free carriers and the shifts that a powder's grains cause are left out.
